# Isotope shifts of the vibrations: TiRe6Si2O18, polymorph S1

The nominal charges in TiRe6Si2O18 are Ti +4, Re +4, Si +4 and O -2.

The modes are from r²SCAN+rVV10, in our DFT code. The log of the vibrations tells of the occupations.

Changing an isotope changes the masses and leaves the force constants alone, so the shifts show which atoms each line belongs to. The dynamical matrix was built again from the force constants that were calculated for the vibrations at Γ, with each of the elements below in turn given another mass, and modes were paired by the overlap of their eigenvectors. A star marks a pair whose squared overlap is under 0.7, where the new mass mixes neighbouring modes and the shift means little. The masses are physical constants.

| Element | Usual mass (amu) | Substituted mass (amu) |
| --- | --- | --- |
| O | 15.999 | 17.999 |
| Si | 28.085 | 29.974 |
| Ti | 47.867 | 49.945 |

| cm⁻¹ | Symmetry | O's share (%), and shift with ¹⁸O (cm⁻¹) | Si's share (%), and shift with ³⁰Si (cm⁻¹) | Ti's share (%), and shift with ⁵⁰Ti (cm⁻¹) |
| --- | --- | --- | --- | --- |
| 101.2 | Eg | 15, -0.95 | 2, -0.07 | 0, 0.00 |
| 109.5 | Eu | 13, -0.92 | 1, -0.03 | 4, -0.10 |
| 144.7 | A1g | 16, -1.43 | 2, -0.09 | 0, 0.00 |
| 158.4 | A2u | 13, -1.31 | 1, -0.04 | 3, -0.09 |
| 196.1 | A2g | 3, -0.43 | 0, 0.00 | 0, 0.00 |
| 200.7 | A1u | 3, -0.36 | 0, 0.00 | 0, 0.00 |
| 208.0 | A2g | 2, -0.32 | 0, 0.00 | 0, 0.00 |
| 209.9 | Eu | 4, -0.58 | 1, -0.04 | 40, -1.84 |
| 234.5 | Eg | 12, -1.92 | 0, -0.01 | 0, 0.00 |
| 246.0 | Eg | 8, -1.45 | 0, -0.03 | 0, 0.00 |
| 248.8 | Eu | 42, -6.76 | 0, -0.03 | 22, -1.13 |
| 292.9 | Eg | 79, -13.30 | 14, -1.44 | 0, 0.00 |
| 321.2 | Eu | 61, -11.49 | 10, -1.08 | 13, -0.89 |
| 341.0 | Eg | 89, -17.16 | 0, -0.06 | 0, 0.00 |
| 346.6 | Eu | 74, -14.15 | 1, -0.17 | 16, -1.13 |
| 359.8 | Eg | 93, -18.91 | 0, 0.00 | 0, 0.00 |
| 368.3 | A2u | 44, -10.64 | 3, -0.34 | 52, -4.23 |
| 371.7 | Eu | 92, -19.45 | 1, -0.17 | 0, -0.01 |
| 427.8 | A2u | 79, -19.87 | 1, -0.19 | 12, -1.06 |
| 445.0 | A1g | 79, -20.94 | 17, -2.68 | 0, 0.00 |
| 455.9 | A2u | 65, -15.81 | 0, -0.01 | 21, -1.86 |
| 457.9 | A1g | 94, -24.39 | 0, -0.01 | 0, 0.00 |
| 458.8 | Eu | 62, -18.35 | 26, -4.70 | 0, -0.01 |
| 465.0 | Eg | 45, -12.84 | 51, -7.87 | 0, 0.00 |
| 477.0 | Eu | 75, -19.08 | 22, -2.76 | 0, -0.01 |
| 495.3 | A2g | 97, -27.33 | 0, 0.00 | 0, 0.00 |
| 497.5 | A1u | 98, -27.75 | 0, 0.00 | 0, 0.00 |
| 500.6 | A2u | 68, -22.41 | 27, -6.02 | 1, -0.06 |
| 519.0 | A1u | 100, -29.59 | 0, 0.00 | 0, 0.00 |
| 520.1 | A2g | 99, -29.30 | 0, 0.00 | 0, 0.00 |
| 524.0 | Eg | 92, -27.40 | 5, -0.74 | 0, 0.00 |
| 524.5 | A1g | 99, -29.66 | 1, -0.28 | 0, 0.00 |
| 530.5 | A2u | 37, -8.01 | 57, -8.04 | 2, -0.19 |
| 567.5 | A2g | 99, -32.10 | 0, 0.00 | 0, 0.00 |
| 571.5 | A1u | 100, -32.64 | 0, 0.00 | 0, 0.00 |
| 576.1 | A1g | 37, -12.17 | 61, -11.15 | 0, 0.00 |
| 582.7 | Eu | 70, -22.64 | 27, -4.85 | 0, 0.00 |
| 603.0 | Eg | 78, -26.68 | 20, -3.72 | 0, 0.00 |
| 614.8 | Eu | 96, -33.17 | 2, -0.38 | 0, 0.00 |
| 628.1 | Eg | 95, -33.44 | 4, -0.60 | 0, 0.00 |
| 668.9 | Eu | 98, -37.58 | 0, -0.02 | 1, -0.08 |
| 697.9 | Eg | 100, -39.73 | 0, 0.00 | 0, 0.00 |
| 714.1 | Eg | 98, -40.14 | 0, -0.01 | 0, 0.00 |
| 723.0 | Eu | 98, -40.44 | 0, 0.00 | 0, -0.01 |
| 723.8 | A2u | 91, -37.70 | 0, -0.03 | 2, -0.27 |
| 799.4 | Eg | 96, -43.80 | 3, -0.79 | 0, 0.00 |
| 804.2 | Eu | 95, -43.50 | 4, -1.04 | 0, 0.00 |
| 855.7 | A1g | 95, -46.51 | 1, -0.15 | 0, 0.00 |
| 861.4 | A2u | 86, -41.95 | 7, -1.79 | 5, -0.80 |
| 918.0 | A2u | 97, -50.60 | 1, -0.16 | 0, -0.05 |
| 920.5 | A1g | 81, -42.00 | 18, -5.12 | 0, 0.00 |
| 925.3 | A1g | 99, -52.52 | 0, 0.00 | 0, 0.00 |

For a small change of mass, or a mode that the element dominates, and unless the mode mixes with a near one of its own symmetry, a shift is close to ω[√(1 − s(1 − m/m′)) − 1], where m and m′ are the two masses and s is the element's share of the kinetic energy. That is exact for a diatomic molecule, and for any mode to first order in the change of mass. For the mode at 925 cm⁻¹ (A1g) with ¹⁸O that is 925.3 × [√(1 − 0.992 × 0.1111) − 1] = -52.50 cm⁻¹, against -52.52 from the whole matrix. The shifts are harmonic, and leave out the change of volume and the disorder of a mixture of isotopes.

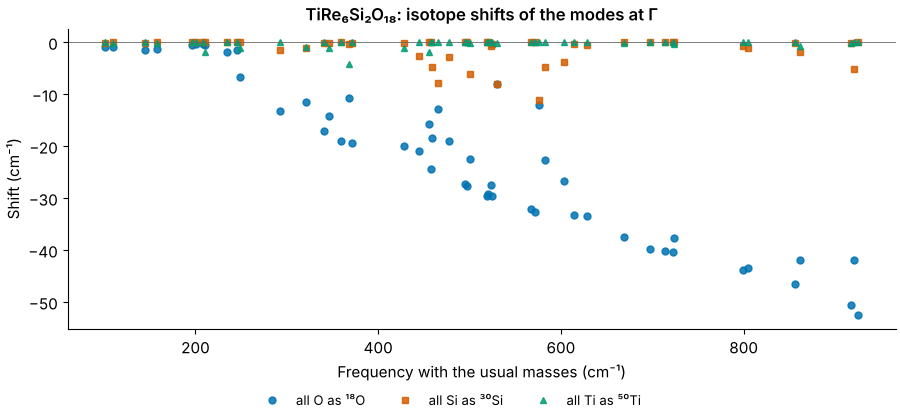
How far each real mode at Γ of polymorph S1 of TiRe6Si2O18 moves when all atoms of one element are given another isotope's mass.
